# The search for the structures of Mn2Cu2Sn2O9 (part 2 of 2)

The nominal charges in Mn2Cu2Sn2O9 are Mn +4, Cu +1, Sn +4 and O -2. A search relaxed 37256 starts, in cells of up to 60 atoms, and found 4293 distinct states, numbered from the lowest. These energies come from a learned interatomic potential, not from DFT, and are for static structures at zero pressure. They are in meV per atom above the lowest state. A structure is given by its space group, its conventional cell in Å and degrees, and one atom of each site, with its Wyckoff position and fractional coordinates. Wave vectors and meshes refer to the primitive cell that was calculated, which isn't always the one printed. An atom's neighbours are those within 1.2 times the distance of its nearest, with each distance scaled by the two atoms' covalent radii, and any within the sum of those radii.

## The low-lying structures

S19, with 60 atoms in the cell that was calculated:
P1; a 5.568, b 8.817, c 13.784, α 88.4, β 84.2, γ 75.3
Mn 0.673 0.661 0.167
Mn 0.355 0.323 0.827
Mn 0.512 0.486 0.998
Mn 0.188 0.744 0.851
Mn 0.165 0.169 0.670
Mn 0.505 0.997 0.498
Mn 0.852 0.824 0.327
Mn 0.004 0.997 0.499
Cu 0.007 0.486 0.997
Cu 0.587 0.823 0.980
Cu 0.437 0.164 0.017
Cu 0.877 0.224 0.141
Cu 0.663 0.273 0.348
Cu 0.086 0.325 0.478
Cu 0.932 0.665 0.518
Cu 0.372 0.723 0.639
Sn 0.230 0.430 0.234
Sn 0.795 0.561 0.760
Sn 0.082 0.885 0.093
Sn 0.944 0.098 0.906
Sn 0.724 0.935 0.738
Sn 0.297 0.059 0.260
Sn 0.580 0.385 0.590
Sn 0.437 0.606 0.404
O 0.939 0.615 0.245
O 0.269 0.517 0.901
O 0.272 0.420 0.384
O 0.090 0.378 0.751
O 0.166 0.237 0.927
O 0.611 0.262 0.913
O 0.734 0.572 0.908
O 0.867 0.746 0.064
O 0.755 0.437 0.086
O 0.223 0.908 0.946
O 0.744 0.570 0.613
O 0.413 0.718 0.079
O 0.800 0.084 0.052
O 0.008 0.269 0.258
O 0.552 0.417 0.738
O 0.277 0.413 0.086
O 0.473 0.569 0.259
O 0.002 0.725 0.733
O 0.436 0.131 0.751
O 0.752 0.054 0.413
O 0.764 0.921 0.885
O 0.583 0.873 0.251
O 0.648 0.750 0.435
O 0.103 0.769 0.418
O 0.246 0.068 0.411
O 0.368 0.241 0.564
O 0.259 0.941 0.585
O 0.725 0.410 0.444
O 0.251 0.070 0.112
O 0.914 0.224 0.580
O 0.296 0.581 0.551
O 0.502 0.774 0.755
O 0.049 0.923 0.239
O 0.758 0.931 0.588
O 0.977 0.067 0.759
O 0.513 0.221 0.239
Mn has 4 to 6 O at 1.85–2.24 Å (uncounted ones from 2.28); Cu has 4 or 5 O at 1.88–2.25 Å (uncounted ones from 2.32); Sn has 6 O at 1.97–2.15 Å.
Volume 10.85 Å³/atom. Energy +8.9 meV/atom.

S20, with 60 atoms in the cell that was calculated:
P1; a 8.703, b 9.140, c 9.314, α 104.7, β 99.9, γ 108.7
Mn 0.511 0.002 0.165
Mn 0.996 0.498 0.334
Mn 0.504 0.997 0.503
Mn 0.284 0.124 0.321
Mn 0.007 0.507 0.665
Mn 0.753 0.250 0.753
Mn 0.494 0.993 0.836
Mn 0.003 0.504 0.003
Cu 0.252 0.754 0.251
Cu 0.878 0.793 0.182
Cu 0.220 0.374 0.182
Cu 0.566 0.668 0.302
Cu 0.395 0.310 0.688
Cu 0.778 0.628 0.818
Cu 0.722 0.872 0.681
Cu 0.109 0.190 0.814
Sn 0.407 0.605 0.935
Sn 0.092 0.894 0.563
Sn 0.111 0.911 0.924
Sn 0.387 0.588 0.575
Sn 0.917 0.111 0.437
Sn 0.588 0.388 0.063
Sn 0.621 0.413 0.428
Sn 0.889 0.092 0.073
O 0.471 0.843 0.978
O 0.012 0.658 0.186
O 0.543 0.579 0.770
O 0.032 0.657 0.522
O 0.238 0.547 0.371
O 0.981 0.340 0.145
O 0.262 0.939 0.433
O 0.267 0.962 0.133
O 0.494 0.849 0.317
O 0.386 0.341 0.490
O 0.956 0.916 0.727
O 0.520 0.162 0.352
O 0.115 0.151 0.007
O 0.615 0.633 0.105
O 0.758 0.447 0.278
O 0.244 0.576 0.067
O 0.749 0.048 0.221
O 0.887 0.869 0.396
O 0.967 0.347 0.478
O 0.518 0.155 0.687
O 0.063 0.109 0.278
O 0.533 0.152 0.024
O 0.739 0.055 0.867
O 0.483 0.837 0.646
O 0.757 0.419 0.932
O 0.764 0.446 0.634
O 0.988 0.347 0.817
O 0.884 0.851 0.995
O 0.455 0.411 0.229
O 0.018 0.664 0.854
O 0.611 0.646 0.506
O 0.128 0.144 0.608
O 0.258 0.948 0.779
O 0.748 0.084 0.570
O 0.242 0.551 0.721
O 0.376 0.357 0.894
Mn has 4 to 6 O at 1.85–2.24 Å (uncounted ones from 2.26); Cu has 4 or 5 O at 1.89–2.27 Å (uncounted ones from 2.33); Sn has 6 O at 1.97–2.19 Å.
Volume 10.88 Å³/atom. Energy +9.0 meV/atom.

S21, with 60 atoms in the cell that was calculated:
P1; a 8.133, b 8.726, c 11.146, α 67.9, β 83.2, γ 63.1
Mn 0.330 0.196 0.232
Mn 0.507 0.498 0.004
Mn 0.844 0.498 0.092
Mn 0.503 0.504 0.749
Mn 0.156 0.500 0.416
Mn 0.500 0.501 0.501
Mn 0.840 0.505 0.585
Mn 0.497 0.499 0.251
Cu 0.373 0.930 0.003
Cu 0.192 0.853 0.777
Cu 0.806 0.154 0.220
Cu 0.630 0.068 0.001
Cu 0.366 0.930 0.491
Cu 0.193 0.854 0.281
Cu 0.810 0.154 0.719
Cu 0.623 0.078 0.492
Sn 0.165 0.491 0.920
Sn 0.679 0.803 0.773
Sn 0.018 0.799 0.086
Sn 0.982 0.199 0.918
Sn 0.330 0.194 0.723
Sn 0.668 0.807 0.271
Sn 0.016 0.803 0.578
Sn 0.984 0.209 0.417
O 0.139 0.358 0.104
O 0.534 0.639 0.082
O 0.194 0.042 0.325
O 0.880 0.626 0.916
O 0.813 0.322 0.036
O 0.805 0.355 0.258
O 0.526 0.657 0.828
O 0.193 0.688 0.964
O 0.459 0.366 0.920
O 0.139 0.972 0.579
O 0.814 0.962 0.677
O 0.194 0.653 0.740
O 0.858 0.035 0.418
O 0.467 0.003 0.123
O 0.841 0.683 0.144
O 0.480 0.342 0.174
O 0.165 0.307 0.858
O 0.538 0.987 0.870
O 0.130 0.373 0.589
O 0.529 0.645 0.580
O 0.195 0.034 0.826
O 0.862 0.641 0.414
O 0.808 0.325 0.536
O 0.808 0.354 0.757
O 0.515 0.660 0.327
O 0.190 0.682 0.464
O 0.471 0.358 0.423
O 0.137 0.973 0.081
O 0.803 0.969 0.171
O 0.192 0.651 0.245
O 0.861 0.030 0.919
O 0.469 0.010 0.627
O 0.841 0.684 0.644
O 0.482 0.342 0.676
O 0.159 0.320 0.364
O 0.529 0.997 0.365
Mn has 4 to 6 O at 1.85–2.25 Å (uncounted ones from 2.24); Cu has 4 or 5 O at 1.87–2.26 Å (uncounted ones from 2.33); Sn has 6 O at 1.96–2.17 Å.
Volume 10.87 Å³/atom. Energy +9.1 meV/atom.

S22, with 60 atoms in the cell that was calculated:
P1; a 8.135, b 8.733, c 11.137, α 68.0, β 83.2, γ 62.9
Mn 0.503 0.502 0.002
Mn 0.837 0.503 0.089
Mn 0.502 0.500 0.748
Mn 0.330 0.195 0.724
Mn 0.166 0.493 0.421
Mn 0.503 0.498 0.503
Mn 0.848 0.498 0.588
Mn 0.499 0.503 0.251
Cu 0.365 0.927 0.989
Cu 0.190 0.857 0.777
Cu 0.810 0.153 0.220
Cu 0.623 0.069 0.998
Cu 0.373 0.930 0.505
Cu 0.194 0.847 0.281
Cu 0.804 0.154 0.719
Cu 0.628 0.077 0.500
Sn 0.331 0.194 0.232
Sn 0.156 0.497 0.914
Sn 0.671 0.808 0.770
Sn 0.016 0.799 0.086
Sn 0.981 0.199 0.917
Sn 0.675 0.802 0.276
Sn 0.016 0.802 0.578
Sn 0.985 0.204 0.418
O 0.128 0.369 0.098
O 0.529 0.645 0.080
O 0.195 0.033 0.329
O 0.871 0.635 0.914
O 0.809 0.323 0.036
O 0.808 0.355 0.258
O 0.522 0.657 0.828
O 0.190 0.687 0.964
O 0.454 0.367 0.922
O 0.137 0.973 0.580
O 0.808 0.966 0.672
O 0.193 0.657 0.738
O 0.860 0.035 0.418
O 0.465 0.012 0.131
O 0.836 0.686 0.143
O 0.482 0.343 0.174
O 0.158 0.309 0.860
O 0.528 0.995 0.865
O 0.144 0.362 0.594
O 0.533 0.641 0.581
O 0.192 0.039 0.824
O 0.873 0.630 0.417
O 0.813 0.323 0.536
O 0.805 0.353 0.757
O 0.519 0.660 0.328
O 0.193 0.679 0.465
O 0.474 0.358 0.420
O 0.139 0.968 0.080
O 0.806 0.966 0.175
O 0.192 0.646 0.246
O 0.856 0.030 0.920
O 0.468 0.006 0.624
O 0.846 0.679 0.646
O 0.483 0.342 0.674
O 0.168 0.311 0.364
O 0.538 0.987 0.374
Mn has 4 to 6 O at 1.85–2.24 Å (uncounted ones from 2.24); Cu has 4 or 5 O at 1.86–2.25 Å (uncounted ones from 2.33); Sn has 6 O at 1.94–2.15 Å.
Volume 10.87 Å³/atom. Energy +9.1 meV/atom.

S23, with 60 atoms in the cell that was calculated:
P1; a 8.153, b 8.704, c 11.144, α 68.0, β 83.1, γ 63.1
Mn 0.159 0.498 0.913
Mn 0.499 0.500 0.000
Mn 0.841 0.499 0.084
Mn 0.496 0.502 0.748
Mn 0.162 0.496 0.415
Mn 0.839 0.504 0.583
Mn 0.501 0.497 0.252
Mn 0.803 0.155 0.723
Cu 0.377 0.917 0.005
Cu 0.193 0.847 0.774
Cu 0.811 0.148 0.221
Cu 0.626 0.081 0.000
Cu 0.502 0.495 0.501
Cu 0.368 0.893 0.483
Cu 0.189 0.845 0.277
Cu 0.608 0.085 0.484
Sn 0.326 0.197 0.225
Sn 0.672 0.804 0.772
Sn 0.017 0.794 0.080
Sn 0.988 0.202 0.918
Sn 0.329 0.195 0.726
Sn 0.674 0.798 0.269
Sn 0.013 0.797 0.580
Sn 0.985 0.200 0.417
O 0.131 0.372 0.086
O 0.528 0.640 0.079
O 0.187 0.037 0.320
O 0.868 0.620 0.910
O 0.812 0.315 0.037
O 0.809 0.353 0.257
O 0.513 0.661 0.826
O 0.186 0.682 0.959
O 0.470 0.358 0.920
O 0.144 0.959 0.574
O 0.830 0.951 0.692
O 0.194 0.640 0.740
O 0.852 0.035 0.421
O 0.465 0.016 0.125
O 0.833 0.688 0.133
O 0.486 0.336 0.174
O 0.171 0.306 0.863
O 0.533 0.981 0.875
O 0.133 0.380 0.589
O 0.534 0.639 0.582
O 0.179 0.044 0.815
O 0.867 0.620 0.410
O 0.830 0.301 0.548
O 0.809 0.354 0.757
O 0.510 0.665 0.320
O 0.177 0.687 0.457
O 0.470 0.353 0.420
O 0.141 0.964 0.077
O 0.811 0.960 0.173
O 0.192 0.641 0.241
O 0.855 0.037 0.916
O 0.472 0.016 0.630
O 0.826 0.698 0.634
O 0.507 0.318 0.684
O 0.168 0.308 0.362
O 0.531 0.978 0.368
Mn has 4 to 6 O at 1.84–2.24 Å (uncounted ones from 2.26); Cu has 4 or 5 O at 1.89–2.24 Å; Sn has 6 O at 1.97–2.17 Å.
Volume 10.88 Å³/atom. Energy +9.2 meV/atom.

S24, with 60 atoms in the cell that was calculated:
P1; a 8.123, b 8.724, c 11.150, α 67.9, β 83.3, γ 63.2
Mn 0.158 0.500 0.916
Mn 0.497 0.503 0.002
Mn 0.842 0.503 0.086
Mn 0.495 0.503 0.752
Mn 0.496 0.510 0.500
Mn 0.829 0.511 0.585
Mn 0.500 0.508 0.250
Mn 0.672 0.805 0.270
Cu 0.367 0.927 0.002
Cu 0.187 0.852 0.781
Cu 0.801 0.152 0.220
Cu 0.627 0.072 0.007
Cu 0.364 0.930 0.499
Cu 0.190 0.858 0.276
Cu 0.803 0.158 0.720
Cu 0.621 0.070 0.499
Sn 0.330 0.193 0.228
Sn 0.669 0.806 0.775
Sn 0.010 0.803 0.078
Sn 0.977 0.210 0.918
Sn 0.324 0.199 0.731
Sn 0.147 0.507 0.411
Sn 0.010 0.805 0.584
Sn 0.973 0.204 0.417
O 0.136 0.364 0.086
O 0.527 0.646 0.080
O 0.188 0.039 0.327
O 0.867 0.632 0.912
O 0.805 0.324 0.037
O 0.802 0.354 0.256
O 0.513 0.663 0.828
O 0.188 0.682 0.963
O 0.468 0.359 0.922
O 0.131 0.975 0.581
O 0.798 0.973 0.672
O 0.187 0.651 0.744
O 0.854 0.033 0.420
O 0.471 0.002 0.137
O 0.846 0.678 0.141
O 0.479 0.346 0.176
O 0.161 0.317 0.860
O 0.531 0.990 0.875
O 0.123 0.369 0.594
O 0.524 0.648 0.582
O 0.187 0.039 0.829
O 0.863 0.639 0.409
O 0.803 0.328 0.535
O 0.802 0.360 0.756
O 0.521 0.664 0.328
O 0.184 0.693 0.464
O 0.445 0.377 0.420
O 0.132 0.977 0.079
O 0.801 0.960 0.177
O 0.191 0.660 0.236
O 0.854 0.039 0.919
O 0.458 0.014 0.633
O 0.830 0.692 0.640
O 0.476 0.347 0.673
O 0.153 0.316 0.354
O 0.526 0.001 0.378
Mn has 4 to 6 O at 1.86–2.27 Å (uncounted ones from 2.25); Cu has 4 or 5 O at 1.86–2.25 Å; Sn has 6 O at 1.96–2.16 Å.
Volume 10.87 Å³/atom. Energy +9.2 meV/atom.

S25, with 60 atoms in the cell that was calculated:
P-1; a 5.539, b 8.166, c 14.534, α 87.2, β 89.4, γ 83.1
Mn 2i 0.175 0.841 0.500
Mn 1g 0.000 0.500 0.500
Mn 1h 0.500 0.500 0.500
Mn 1d 0.500 0.000 0.000
Mn 1a 0.000 0.000 0.000
Mn 2i 0.195 0.321 0.159
Cu 2i 0.788 0.433 0.712
Cu 2i 0.262 0.642 0.675
Cu 2i 0.283 0.904 0.222
Cu 2i 0.772 0.130 0.180
Sn 2i 0.702 0.821 0.350
Sn 2i 0.690 0.840 0.648
Sn 2i 0.190 0.332 0.847
Sn 2i 0.691 0.342 0.005
O 2i 0.898 0.932 0.434
O 2i 0.766 0.403 0.572
O 2i 0.575 0.027 0.267
O 2i 0.017 0.281 0.413
O 2i 0.559 0.263 0.426
O 2i 0.266 0.406 0.580
O 2i 0.602 0.639 0.735
O 2i 0.997 0.768 0.257
O 2i 0.618 0.073 0.589
O 2i 0.390 0.440 0.933
O 2i 0.272 0.884 0.065
O 2i 0.070 0.553 0.769
O 2i 0.520 0.784 0.904
O 2i 0.037 0.775 0.917
O 2i 0.768 0.896 0.077
O 2i 0.095 0.108 0.244
O 2i 0.478 0.288 0.755
O 2i 0.114 0.564 0.093
Mn has 4 to 6 O at 1.87–2.25 Å (uncounted ones from 2.29); Cu has 4 or 5 O at 1.89–2.27 Å (uncounted ones from 2.30); Sn has 6 O at 1.96–2.14 Å.
Volume 10.86 Å³/atom. Energy +9.2 meV/atom.

S26, with 60 atoms in the cell that was calculated:
P1; a 8.404, b 8.815, c 10.399, α 103.8, β 98.8, γ 114.7
Mn 0.928 0.422 0.259
Mn 0.015 0.508 0.003
Mn 0.097 0.592 0.743
Mn 0.264 0.768 0.251
Mn 0.427 0.924 0.752
Mn 0.598 0.093 0.242
Mn 0.763 0.257 0.752
Mn 0.645 0.742 0.339
Cu 0.159 0.229 0.843
Cu 0.252 0.398 0.205
Cu 0.771 0.615 0.797
Cu 0.866 0.779 0.141
Cu 0.517 0.019 0.501
Cu 0.753 0.901 0.700
Cu 0.272 0.118 0.297
Cu 0.369 0.270 0.635
Sn 0.544 0.339 0.012
Sn 0.474 0.667 0.985
Sn 0.837 0.036 0.010
Sn 0.186 0.980 0.987
Sn 0.049 0.845 0.509
Sn 0.978 0.170 0.492
Sn 0.337 0.535 0.513
Sn 0.689 0.485 0.490
O 0.670 0.282 0.163
O 0.020 0.372 0.838
O 0.303 0.259 0.067
O 0.038 0.715 0.899
O 0.836 0.476 0.661
O 0.131 0.441 0.599
O 0.278 0.614 0.090
O 0.985 0.300 0.105
O 0.008 0.646 0.168
O 0.484 0.512 0.368
O 0.723 0.756 0.939
O 0.189 0.541 0.340
O 0.539 0.498 0.633
O 0.626 0.604 0.131
O 0.346 0.714 0.838
O 0.752 0.404 0.921
O 0.889 0.572 0.397
O 0.402 0.409 0.871
O 0.178 0.798 0.658
O 0.529 0.903 0.322
O 0.806 0.760 0.564
O 0.843 0.209 0.338
O 0.542 0.223 0.388
O 0.339 0.983 0.159
O 0.782 0.109 0.591
O 0.487 0.795 0.604
O 0.510 0.148 0.673
O 0.987 0.015 0.865
O 0.222 0.257 0.438
O 0.688 0.038 0.839
O 0.037 0.001 0.132
O 0.130 0.106 0.633
O 0.633 0.943 0.100
O 0.249 0.911 0.411
O 0.388 0.071 0.898
O 0.911 0.915 0.370
Mn has 4 to 6 O at 1.84–2.24 Å (uncounted ones from 2.27); Cu has 4 or 5 O at 1.88–2.29 Å (uncounted ones from 2.33); Sn has 6 O at 1.96–2.15 Å.
Volume 10.85 Å³/atom. Energy +9.3 meV/atom.

S27, with 60 atoms in the cell that was calculated:
P1; a 8.133, b 8.706, c 11.140, α 68.5, β 82.7, γ 62.9
Mn 0.501 0.491 0.005
Mn 0.835 0.490 0.095
Mn 0.502 0.490 0.751
Mn 0.157 0.488 0.418
Mn 0.504 0.488 0.503
Mn 0.844 0.490 0.586
Mn 0.500 0.491 0.254
Mn 0.985 0.191 0.419
Cu 0.367 0.914 0.002
Cu 0.189 0.841 0.779
Cu 0.810 0.145 0.226
Cu 0.625 0.060 0.006
Cu 0.362 0.922 0.506
Cu 0.187 0.841 0.286
Cu 0.812 0.145 0.714
Cu 0.630 0.069 0.502
Sn 0.321 0.188 0.237
Sn 0.156 0.487 0.918
Sn 0.678 0.791 0.775
Sn 0.013 0.790 0.089
Sn 0.976 0.188 0.920
Sn 0.327 0.183 0.727
Sn 0.670 0.795 0.280
Sn 0.016 0.797 0.579
O 0.126 0.354 0.099
O 0.525 0.636 0.083
O 0.181 0.031 0.335
O 0.873 0.619 0.918
O 0.805 0.313 0.038
O 0.798 0.350 0.258
O 0.524 0.645 0.831
O 0.189 0.677 0.967
O 0.454 0.356 0.923
O 0.138 0.957 0.590
O 0.806 0.955 0.676
O 0.192 0.639 0.741
O 0.860 0.030 0.422
O 0.461 0.003 0.136
O 0.832 0.679 0.146
O 0.475 0.336 0.176
O 0.162 0.295 0.862
O 0.533 0.976 0.875
O 0.134 0.362 0.591
O 0.530 0.631 0.584
O 0.191 0.024 0.828
O 0.866 0.631 0.418
O 0.816 0.313 0.531
O 0.809 0.341 0.758
O 0.513 0.653 0.330
O 0.192 0.669 0.466
O 0.470 0.349 0.422
O 0.134 0.962 0.084
O 0.801 0.960 0.177
O 0.189 0.639 0.247
O 0.856 0.019 0.924
O 0.469 0.998 0.632
O 0.845 0.670 0.647
O 0.484 0.328 0.677
O 0.155 0.305 0.367
O 0.528 0.981 0.378
Mn has 4 to 6 O at 1.85–2.26 Å (uncounted ones from 2.24); Cu has 4 or 5 O at 1.87–2.26 Å; Sn has 6 O at 1.96–2.15 Å.
Volume 10.87 Å³/atom. Energy +9.7 meV/atom.

S28, with 60 atoms in the cell that was calculated:
P1; a 5.573, b 8.123, c 14.532, α 93.5, β 90.1, γ 96.6
Mn 0.571 0.090 0.252
Mn 0.742 0.747 0.253
Mn 0.914 0.406 0.250
Mn 0.241 0.747 0.253
Mn 0.550 0.572 0.905
Mn 0.075 0.587 0.757
Mn 0.243 0.250 0.755
Mn 0.743 0.252 0.755
Cu 0.953 0.656 0.034
Cu 0.477 0.876 0.078
Cu 0.012 0.609 0.426
Cu 0.543 0.823 0.461
Cu 0.462 0.158 0.536
Cu 0.985 0.380 0.579
Cu 0.514 0.121 0.931
Cu 0.025 0.332 0.968
Sn 0.046 0.073 0.403
Sn 0.435 0.426 0.099
Sn 0.057 0.080 0.106
Sn 0.434 0.411 0.399
Sn 0.423 0.900 0.755
Sn 0.947 0.922 0.599
Sn 0.562 0.574 0.602
Sn 0.932 0.911 0.906
O 0.846 0.183 0.319
O 0.184 0.510 0.326
O 0.172 0.284 0.486
O 0.635 0.316 0.185
O 0.727 0.527 0.342
O 0.972 0.647 0.183
O 0.474 0.652 0.173
O 0.761 0.966 0.164
O 0.510 0.847 0.324
O 0.138 0.872 0.021
O 0.317 0.208 0.021
O 0.306 0.980 0.179
O 0.354 0.617 0.486
O 0.755 0.023 0.496
O 0.119 0.316 0.162
O 0.009 0.844 0.333
O 0.366 0.176 0.344
O 0.714 0.467 0.002
O 0.369 0.682 0.819
O 0.975 0.147 0.675
O 0.661 0.778 0.983
O 0.134 0.806 0.683
O 0.226 0.031 0.847
O 0.695 0.021 0.832
O 0.012 0.350 0.825
O 0.266 0.466 0.664
O 0.509 0.351 0.832
O 0.646 0.368 0.517
O 0.826 0.704 0.519
O 0.808 0.478 0.679
O 0.845 0.119 0.991
O 0.236 0.527 0.002
O 0.630 0.812 0.657
O 0.470 0.133 0.687
O 0.882 0.685 0.842
O 0.230 0.967 0.507
Mn has 4 to 6 O at 1.85–2.25 Å (uncounted ones from 2.25); Cu has 4 or 5 O at 1.87–2.29 Å (uncounted ones from 2.35); Sn has 6 O at 1.96–2.17 Å.
Volume 10.87 Å³/atom. Energy +9.7 meV/atom.

S29, with 60 atoms in the cell that was calculated:
P1; a 5.576, b 8.132, c 14.527, α 93.5, β 90.1, γ 96.8
Mn 0.054 0.071 0.398
Mn 0.591 0.091 0.255
Mn 0.750 0.749 0.251
Mn 0.925 0.405 0.250
Mn 0.247 0.753 0.251
Mn 0.069 0.589 0.748
Mn 0.246 0.253 0.751
Mn 0.750 0.251 0.751
Cu 0.973 0.661 0.043
Cu 0.487 0.887 0.078
Cu 0.013 0.615 0.422
Cu 0.527 0.831 0.461
Cu 0.457 0.158 0.522
Cu 0.983 0.376 0.572
Cu 0.522 0.118 0.929
Cu 0.046 0.331 0.964
Sn 0.455 0.425 0.101
Sn 0.067 0.086 0.108
Sn 0.434 0.412 0.395
Sn 0.555 0.578 0.902
Sn 0.422 0.906 0.748
Sn 0.942 0.926 0.591
Sn 0.562 0.575 0.596
Sn 0.939 0.915 0.906
O 0.883 0.177 0.316
O 0.980 0.649 0.179
O 0.170 0.279 0.480
O 0.653 0.312 0.183
O 0.732 0.527 0.337
O 0.190 0.517 0.322
O 0.481 0.653 0.170
O 0.770 0.968 0.162
O 0.518 0.848 0.321
O 0.145 0.874 0.020
O 0.332 0.210 0.020
O 0.317 0.986 0.179
O 0.349 0.618 0.483
O 0.738 0.028 0.498
O 0.131 0.324 0.158
O 0.015 0.849 0.329
O 0.395 0.180 0.343
O 0.742 0.473 0.006
O 0.354 0.688 0.814
O 0.473 0.135 0.686
O 0.661 0.795 0.980
O 0.126 0.813 0.679
O 0.232 0.032 0.846
O 0.699 0.019 0.829
O 0.979 0.150 0.673
O 0.266 0.468 0.660
O 0.017 0.353 0.822
O 0.646 0.372 0.513
O 0.824 0.706 0.515
O 0.807 0.478 0.674
O 0.859 0.125 0.989
O 0.269 0.526 0.992
O 0.631 0.810 0.655
O 0.516 0.351 0.829
O 0.872 0.682 0.841
O 0.220 0.967 0.498
Mn has 4 to 6 O at 1.85–2.25 Å (uncounted ones from 2.24); Cu has 4 or 5 O at 1.87–2.23 Å; Sn has 6 O at 1.97–2.16 Å.
Volume 10.88 Å³/atom. Energy +9.7 meV/atom.

S30, with 60 atoms in the cell that was calculated:
P1; a 8.143, b 8.684, c 11.139, α 68.3, β 83.1, γ 63.1
Mn 0.159 0.495 0.914
Mn 0.503 0.493 0.997
Mn 0.843 0.497 0.085
Mn 0.505 0.493 0.744
Mn 0.388 0.910 0.013
Mn 0.159 0.496 0.414
Mn 0.839 0.498 0.585
Mn 0.502 0.493 0.250
Cu 0.190 0.844 0.777
Cu 0.812 0.147 0.221
Cu 0.632 0.083 0.004
Cu 0.506 0.495 0.495
Cu 0.378 0.923 0.500
Cu 0.191 0.844 0.280
Cu 0.811 0.146 0.721
Cu 0.629 0.088 0.503
Sn 0.327 0.196 0.228
Sn 0.672 0.800 0.772
Sn 0.016 0.793 0.082
Sn 0.985 0.197 0.918
Sn 0.321 0.197 0.725
Sn 0.672 0.798 0.274
Sn 0.018 0.792 0.581
Sn 0.987 0.196 0.418
O 0.133 0.368 0.087
O 0.535 0.631 0.079
O 0.195 0.031 0.326
O 0.867 0.627 0.912
O 0.809 0.317 0.035
O 0.812 0.349 0.257
O 0.517 0.655 0.822
O 0.191 0.677 0.962
O 0.472 0.354 0.915
O 0.147 0.958 0.580
O 0.811 0.957 0.673
O 0.193 0.640 0.742
O 0.860 0.031 0.421
O 0.468 0.015 0.127
O 0.834 0.684 0.140
O 0.486 0.335 0.171
O 0.167 0.306 0.863
O 0.534 0.989 0.862
O 0.110 0.379 0.589
O 0.569 0.623 0.578
O 0.185 0.037 0.820
O 0.865 0.622 0.416
O 0.826 0.309 0.542
O 0.812 0.350 0.756
O 0.510 0.665 0.317
O 0.180 0.680 0.460
O 0.465 0.353 0.415
O 0.130 0.969 0.081
O 0.809 0.958 0.177
O 0.191 0.642 0.242
O 0.859 0.029 0.920
O 0.464 0.013 0.623
O 0.837 0.678 0.640
O 0.481 0.335 0.672
O 0.165 0.311 0.361
O 0.535 0.985 0.369
Mn has 4 to 6 O at 1.84–2.26 Å (uncounted ones from 2.25); Cu has 4 or 5 O at 1.88–2.22 Å; Sn has 6 O at 1.98–2.15 Å.
Volume 10.86 Å³/atom. Energy +9.8 meV/atom.

S31, with 60 atoms in the cell that was calculated:
P1; a 5.550, b 8.793, c 13.849, α 88.7, β 84.4, γ 75.4
Mn 0.654 0.677 0.171
Mn 0.994 0.507 0.003
Mn 0.499 0.506 0.004
Mn 0.071 0.888 0.093
Mn 0.150 0.173 0.671
Mn 0.498 0.004 0.500
Mn 0.846 0.835 0.328
Mn 0.997 0.003 0.500
Cu 0.162 0.781 0.847
Cu 0.579 0.835 0.985
Cu 0.423 0.165 0.025
Cu 0.852 0.207 0.150
Cu 0.648 0.281 0.348
Cu 0.082 0.329 0.479
Cu 0.925 0.673 0.517
Cu 0.366 0.730 0.641
Sn 0.208 0.438 0.238
Sn 0.349 0.331 0.830
Sn 0.787 0.573 0.760
Sn 0.938 0.099 0.914
Sn 0.720 0.941 0.739
Sn 0.279 0.062 0.262
Sn 0.574 0.396 0.588
Sn 0.432 0.615 0.403
O 0.913 0.618 0.253
O 0.252 0.545 0.911
O 0.271 0.422 0.385
O 0.069 0.387 0.747
O 0.136 0.254 0.941
O 0.606 0.266 0.926
O 0.741 0.570 0.911
O 0.872 0.746 0.066
O 0.752 0.446 0.087
O 0.234 0.914 0.940
O 0.736 0.583 0.612
O 0.399 0.733 0.082
O 0.786 0.071 0.056
O 0.993 0.272 0.260
O 0.551 0.431 0.735
O 0.257 0.431 0.089
O 0.450 0.579 0.259
O 0.007 0.732 0.737
O 0.420 0.126 0.753
O 0.742 0.062 0.417
O 0.774 0.917 0.885
O 0.573 0.882 0.253
O 0.639 0.760 0.436
O 0.098 0.777 0.419
O 0.239 0.077 0.413
O 0.360 0.248 0.567
O 0.250 0.949 0.587
O 0.719 0.419 0.443
O 0.225 0.070 0.114
O 0.903 0.231 0.580
O 0.289 0.589 0.551
O 0.497 0.779 0.758
O 0.036 0.929 0.242
O 0.754 0.936 0.591
O 0.949 0.086 0.764
O 0.499 0.229 0.237
Mn has 4 to 6 O at 1.84–2.25 Å (uncounted ones from 2.26); Cu has 4 or 5 O at 1.88–2.28 Å (uncounted ones from 2.34); Sn has 6 O at 1.96–2.15 Å.
Volume 10.85 Å³/atom. Energy +9.9 meV/atom.

S32, with 60 atoms in the cell that was calculated:
P1; a 8.721, b 9.126, c 9.300, α 104.4, β 99.7, γ 108.9
Mn 0.245 0.747 0.251
Mn 0.990 0.492 0.340
Mn 0.498 0.000 0.502
Mn 0.007 0.505 0.670
Mn 0.746 0.250 0.754
Mn 0.491 0.997 0.835
Mn 0.992 0.496 0.003
Mn 0.589 0.392 0.069
Cu 0.889 0.813 0.187
Cu 0.273 0.129 0.322
Cu 0.229 0.379 0.186
Cu 0.612 0.677 0.310
Cu 0.391 0.316 0.687
Cu 0.773 0.621 0.819
Cu 0.721 0.876 0.686
Cu 0.121 0.190 0.818
Sn 0.409 0.600 0.936
Sn 0.509 0.011 0.165
Sn 0.085 0.888 0.566
Sn 0.106 0.907 0.926
Sn 0.385 0.592 0.576
Sn 0.916 0.111 0.442
Sn 0.615 0.416 0.431
Sn 0.894 0.094 0.074
O 0.477 0.838 0.972
O 0.010 0.655 0.188
O 0.539 0.574 0.769
O 0.021 0.652 0.526
O 0.239 0.562 0.370
O 0.990 0.341 0.151
O 0.254 0.913 0.433
O 0.253 0.941 0.133
O 0.485 0.853 0.306
O 0.380 0.354 0.490
O 0.955 0.923 0.732
O 0.510 0.166 0.362
O 0.122 0.150 0.013
O 0.624 0.626 0.100
O 0.759 0.435 0.286
O 0.240 0.584 0.069
O 0.754 0.064 0.227
O 0.870 0.860 0.396
O 0.983 0.348 0.486
O 0.509 0.153 0.685
O 0.042 0.078 0.272
O 0.523 0.156 0.028
O 0.735 0.058 0.872
O 0.484 0.841 0.648
O 0.748 0.409 0.938
O 0.760 0.441 0.636
O 0.981 0.343 0.819
O 0.878 0.851 0.991
O 0.464 0.423 0.228
O 0.011 0.660 0.856
O 0.617 0.653 0.511
O 0.127 0.135 0.604
O 0.254 0.940 0.780
O 0.742 0.084 0.568
O 0.243 0.560 0.725
O 0.360 0.354 0.890
Mn has 4 to 6 O at 1.86–2.25 Å (uncounted ones from 2.25); Cu has 4 or 5 O at 1.87–2.24 Å; Sn has 6 O at 1.96–2.17 Å.
Volume 10.87 Å³/atom. Energy +9.9 meV/atom.

S33, with 60 atoms in the cell that was calculated:
P1; a 5.575, b 8.388, c 14.604, α 92.0, β 95.2, γ 105.9
Mn 0.663 0.506 0.856
Mn 0.316 0.333 0.684
Mn 0.976 0.161 0.513
Mn 0.815 0.332 0.684
Mn 0.160 0.007 0.352
Mn 0.480 0.664 0.016
Mn 0.331 0.836 0.183
Mn 0.075 0.641 0.337
Cu 0.979 0.984 0.749
Cu 0.571 0.140 0.840
Cu 0.063 0.524 0.528
Cu 0.695 0.692 0.626
Cu 0.829 0.833 0.184
Cu 0.428 0.476 0.236
Cu 0.564 0.028 0.030
Cu 0.119 0.160 0.117
Sn 0.257 0.722 0.771
Sn 0.381 0.942 0.596
Sn 0.102 0.280 0.927
Sn 0.036 0.887 0.941
Sn 0.747 0.223 0.270
Sn 0.889 0.448 0.099
Sn 0.602 0.778 0.428
Sn 0.537 0.389 0.443
O 0.455 0.643 0.868
O 0.000 0.176 0.670
O 0.291 0.951 0.839
O 0.190 0.029 0.499
O 0.265 0.360 0.527
O 0.790 0.321 0.531
O 0.495 0.164 0.676
O 0.371 0.308 0.840
O 0.630 0.490 0.698
O 0.876 0.049 0.862
O 0.324 0.719 0.519
O 0.844 0.344 0.839
O 0.756 0.618 0.507
O 0.559 0.833 0.699
O 0.692 0.974 0.520
O 0.135 0.501 0.691
O 0.950 0.689 0.848
O 0.074 0.833 0.667
O 0.941 0.135 0.367
O 0.510 0.677 0.168
O 0.821 0.451 0.351
O 0.694 0.529 0.001
O 0.763 0.863 0.023
O 0.291 0.823 0.030
O 0.021 0.657 0.189
O 0.883 0.800 0.349
O 0.150 0.992 0.201
O 0.372 0.547 0.359
O 0.847 0.218 0.028
O 0.348 0.844 0.338
O 0.257 0.118 0.004
O 0.060 0.326 0.201
O 0.191 0.479 0.019
O 0.641 0.008 0.188
O 0.447 0.197 0.349
O 0.586 0.341 0.170
Mn has 4 to 6 O at 1.85–2.24 Å (uncounted ones from 2.26); Cu has 4 O at 1.88–2.17 Å; Sn has 6 O at 1.97–2.16 Å.
Volume 10.88 Å³/atom. Energy +10.1 meV/atom.

S34, with 60 atoms in the cell that was calculated:
P-1; a 8.153, b 8.751, c 11.083, α 68.5, β 83.1, γ 62.4
Mn 2i 0.157 0.005 0.660
Mn 2i 0.494 0.000 0.750
Mn 1f 0.500 0.000 0.500
Mn 2i 0.020 0.310 0.825
Mn 1d 0.500 0.000 0.000
Cu 2i 0.374 0.436 0.752
Cu 2i 0.188 0.350 0.533
Cu 2i 0.815 0.641 0.976
Cu 2i 0.644 0.569 0.753
Sn 2i 0.321 0.696 0.977
Sn 2i 0.844 0.999 0.844
Sn 2i 0.670 0.303 0.521
Sn 2i 0.988 0.697 0.670
O 2i 0.126 0.868 0.833
O 2i 0.545 0.132 0.832
O 2i 0.184 0.539 0.080
O 2i 0.867 0.133 0.659
O 2i 0.806 0.814 0.789
O 2i 0.810 0.838 0.021
O 2i 0.517 0.157 0.578
O 2i 0.187 0.181 0.717
O 2i 0.469 0.858 0.669
O 2i 0.127 0.476 0.330
O 2i 0.798 0.469 0.419
O 2i 0.189 0.152 0.492
O 2i 0.854 0.516 0.168
O 2i 0.470 0.514 0.877
O 2i 0.841 0.187 0.899
O 2i 0.476 0.843 0.924
O 2i 0.161 0.820 0.607
O 2i 0.540 0.490 0.621
Mn has 4 or 6 O at 1.86–2.26 Å (uncounted ones from 2.24); Cu has 4 or 5 O at 1.88–2.23 Å; Sn has 6 O at 1.94–2.16 Å.
Volume 10.85 Å³/atom. Energy +10.2 meV/atom.

S35, with 60 atoms in the cell that was calculated:
P1; a 5.571, b 8.130, c 14.555, α 86.4, β 89.1, γ 82.7
Mn 0.410 0.097 0.754
Mn 0.241 0.758 0.755
Mn 0.072 0.411 0.755
Mn 0.740 0.760 0.755
Mn 0.924 0.091 0.900
Mn 0.933 0.594 0.251
Mn 0.754 0.258 0.251
Mn 0.250 0.256 0.251
Cu 0.044 0.678 0.959
Cu 0.507 0.900 0.924
Cu 0.976 0.617 0.581
Cu 0.449 0.830 0.546
Cu 0.529 0.165 0.473
Cu 0.010 0.388 0.427
Cu 0.484 0.122 0.074
Cu 0.973 0.338 0.030
Sn 0.943 0.081 0.605
Sn 0.556 0.427 0.901
Sn 0.555 0.418 0.609
Sn 0.450 0.582 0.099
Sn 0.577 0.910 0.253
Sn 0.048 0.929 0.408
Sn 0.434 0.580 0.406
Sn 0.065 0.928 0.094
O 0.143 0.194 0.683
O 0.008 0.655 0.824
O 0.763 0.974 0.500
O 0.358 0.325 0.815
O 0.257 0.537 0.664
O 0.801 0.518 0.681
O 0.508 0.659 0.833
O 0.210 0.981 0.841
O 0.473 0.854 0.681
O 0.861 0.887 0.981
O 0.681 0.211 0.981
O 0.675 0.989 0.823
O 0.638 0.623 0.521
O 0.344 0.377 0.490
O 0.879 0.319 0.845
O 0.977 0.851 0.673
O 0.619 0.182 0.661
O 0.262 0.479 0.995
O 0.646 0.693 0.187
O 0.524 0.141 0.318
O 0.339 0.797 0.020
O 0.870 0.815 0.322
O 0.771 0.040 0.158
O 0.303 0.024 0.176
O 0.019 0.155 0.331
O 0.732 0.475 0.342
O 0.984 0.358 0.181
O 0.817 0.291 0.519
O 0.163 0.711 0.487
O 0.193 0.485 0.327
O 0.164 0.132 0.016
O 0.735 0.530 0.008
O 0.370 0.818 0.350
O 0.485 0.357 0.174
O 0.130 0.691 0.160
O 0.238 0.031 0.509
Mn has 4 to 6 O at 1.86–2.25 Å (uncounted ones from 2.26); Cu has 4 or 5 O at 1.88–2.30 Å (uncounted ones from 2.30); Sn has 6 O at 1.95–2.17 Å.
Volume 10.88 Å³/atom. Energy +10.2 meV/atom.

S36, with 60 atoms in the cell that was calculated:
P1; a 5.575, b 8.412, c 14.562, α 92.0, β 95.4, γ 105.9
Mn 0.672 0.511 0.854
Mn 0.323 0.340 0.682
Mn 0.971 0.167 0.511
Mn 0.823 0.340 0.683
Mn 0.757 0.227 0.272
Mn 0.158 0.017 0.354
Mn 0.831 0.846 0.187
Mn 0.332 0.846 0.188
Cu 0.953 0.980 0.744
Cu 0.569 0.147 0.838
Cu 0.072 0.532 0.527
Cu 0.672 0.696 0.618
Cu 0.459 0.460 0.252
Cu 0.063 0.643 0.338
Cu 0.583 0.043 0.034
Cu 0.195 0.203 0.121
Sn 0.258 0.731 0.771
Sn 0.380 0.949 0.595
Sn 0.101 0.283 0.924
Sn 0.050 0.903 0.940
Sn 0.484 0.668 0.015
Sn 0.893 0.446 0.104
Sn 0.598 0.784 0.424
Sn 0.538 0.393 0.442
O 0.470 0.658 0.872
O 0.007 0.184 0.670
O 0.295 0.958 0.839
O 0.168 0.023 0.499
O 0.269 0.363 0.530
O 0.798 0.332 0.531
O 0.502 0.170 0.675
O 0.374 0.319 0.839
O 0.639 0.496 0.698
O 0.874 0.053 0.862
O 0.353 0.720 0.530
O 0.844 0.347 0.837
O 0.278 0.134 0.002
O 0.566 0.841 0.701
O 0.681 0.985 0.516
O 0.145 0.509 0.695
O 0.963 0.694 0.854
O 0.072 0.835 0.667
O 0.942 0.155 0.365
O 0.513 0.687 0.161
O 0.783 0.452 0.336
O 0.693 0.515 0.001
O 0.787 0.874 0.028
O 0.305 0.844 0.031
O 0.009 0.677 0.175
O 0.866 0.815 0.338
O 0.146 0.000 0.200
O 0.371 0.551 0.365
O 0.865 0.222 0.031
O 0.336 0.846 0.338
O 0.768 0.627 0.503
O 0.099 0.354 0.201
O 0.176 0.484 0.013
O 0.651 0.010 0.195
O 0.443 0.193 0.355
O 0.587 0.324 0.170
Mn has 5 or 6 O at 1.85–2.25 Å (uncounted ones from 2.24); Cu has 4 or 5 O at 1.86–2.30 Å (uncounted ones from 2.34); Sn has 6 O at 1.97–2.14 Å.
Volume 10.88 Å³/atom. Energy +10.2 meV/atom.

S37, with 60 atoms in the cell that was calculated:
P1; a 8.131, b 8.727, c 11.144, α 68.0, β 83.2, γ 63.0
Mn 0.318 0.202 0.229
Mn 0.153 0.495 0.924
Mn 0.491 0.500 0.005
Mn 0.835 0.501 0.092
Mn 0.486 0.502 0.755
Mn 0.148 0.501 0.416
Mn 0.485 0.502 0.502
Mn 0.488 0.500 0.252
Cu 0.365 0.930 0.010
Cu 0.183 0.848 0.786
Cu 0.793 0.155 0.224
Cu 0.620 0.078 0.005
Cu 0.356 0.945 0.495
Cu 0.181 0.853 0.285
Cu 0.800 0.148 0.729
Cu 0.617 0.080 0.503
Sn 0.663 0.808 0.782
Sn 0.008 0.796 0.088
Sn 0.976 0.199 0.928
Sn 0.313 0.199 0.733
Sn 0.828 0.507 0.589
Sn 0.654 0.814 0.271
Sn 0.011 0.804 0.587
Sn 0.975 0.205 0.418
O 0.131 0.365 0.098
O 0.521 0.642 0.084
O 0.186 0.041 0.330
O 0.861 0.632 0.920
O 0.802 0.323 0.041
O 0.795 0.355 0.261
O 0.509 0.661 0.829
O 0.182 0.679 0.969
O 0.461 0.360 0.923
O 0.132 0.972 0.584
O 0.799 0.966 0.680
O 0.182 0.648 0.750
O 0.851 0.032 0.425
O 0.455 0.011 0.126
O 0.828 0.685 0.146
O 0.471 0.343 0.176
O 0.150 0.317 0.864
O 0.523 0.994 0.875
O 0.111 0.376 0.593
O 0.534 0.637 0.583
O 0.182 0.037 0.831
O 0.854 0.648 0.409
O 0.798 0.315 0.541
O 0.797 0.348 0.767
O 0.506 0.660 0.330
O 0.180 0.681 0.469
O 0.458 0.360 0.424
O 0.130 0.969 0.087
O 0.796 0.969 0.174
O 0.183 0.651 0.248
O 0.854 0.030 0.925
O 0.455 0.017 0.632
O 0.828 0.694 0.649
O 0.466 0.346 0.677
O 0.146 0.323 0.366
O 0.518 0.003 0.366
Mn has 4 to 6 O at 1.85–2.24 Å (uncounted ones from 2.24); Cu has 4 or 5 O at 1.86–2.26 Å; Sn has 6 O at 1.97–2.15 Å.
Volume 10.87 Å³/atom. Energy +10.2 meV/atom.

S38, with 60 atoms in the cell that was calculated:
P1; a 8.398, b 8.807, c 10.441, α 103.9, β 98.8, γ 114.7
Mn 0.928 0.425 0.261
Mn 0.011 0.514 0.006
Mn 0.097 0.594 0.747
Mn 0.267 0.768 0.253
Mn 0.146 0.235 0.835
Mn 0.426 0.928 0.759
Mn 0.522 0.021 0.505
Mn 0.598 0.094 0.246
Cu 0.253 0.404 0.207
Cu 0.772 0.617 0.806
Cu 0.864 0.787 0.151
Cu 0.762 0.264 0.757
Cu 0.667 0.730 0.351
Cu 0.750 0.902 0.702
Cu 0.274 0.123 0.298
Cu 0.369 0.274 0.633
Sn 0.546 0.347 0.020
Sn 0.475 0.671 0.992
Sn 0.837 0.037 0.013
Sn 0.186 0.984 0.992
Sn 0.051 0.846 0.511
Sn 0.975 0.170 0.488
Sn 0.336 0.540 0.515
Sn 0.689 0.488 0.494
O 0.668 0.287 0.172
O 0.022 0.386 0.840
O 0.305 0.261 0.073
O 0.348 0.714 0.840
O 0.042 0.719 0.905
O 0.841 0.494 0.664
O 0.276 0.616 0.092
O 0.983 0.302 0.106
O 0.011 0.650 0.175
O 0.487 0.518 0.370
O 0.726 0.757 0.951
O 0.189 0.544 0.342
O 0.538 0.505 0.635
O 0.625 0.612 0.144
O 0.130 0.443 0.599
O 0.752 0.413 0.931
O 0.892 0.574 0.402
O 0.413 0.418 0.881
O 0.176 0.805 0.664
O 0.532 0.904 0.328
O 0.799 0.768 0.557
O 0.844 0.211 0.337
O 0.543 0.222 0.398
O 0.341 0.985 0.164
O 0.779 0.111 0.587
O 0.483 0.805 0.601
O 0.502 0.144 0.668
O 0.983 0.007 0.869
O 0.222 0.260 0.438
O 0.683 0.029 0.843
O 0.039 0.006 0.138
O 0.127 0.108 0.628
O 0.630 0.948 0.102
O 0.257 0.913 0.418
O 0.389 0.077 0.904
O 0.908 0.911 0.367
Mn has 4 to 6 O at 1.84–2.26 Å (uncounted ones from 2.24); Cu has 4 or 5 O at 1.87–2.29 Å (uncounted ones from 2.34); Sn has 6 O at 1.97–2.17 Å.
Volume 10.87 Å³/atom. Energy +10.3 meV/atom.

S869, with 30 atoms in the cell that was calculated:
P1; a 5.759, b 7.913, c 8.374, α 110.5, β 107.4, γ 97.7
Mn 0.832 0.290 0.650
Mn 0.173 0.564 0.241
Mn 0.751 0.273 0.293
Mn 0.170 0.142 0.349
Cu 0.640 0.603 0.613
Cu 0.140 0.620 0.635
Cu 0.379 0.823 0.007
Cu 0.840 0.792 0.984
Sn 0.502 0.451 0.959
Sn 0.475 0.974 0.671
Sn 0.794 0.824 0.352
Sn 0.124 0.123 0.969
O 0.613 0.263 0.782
O 0.362 0.688 0.519
O 0.493 0.295 0.107
O 0.722 0.018 0.550
O 0.784 0.942 0.845
O 0.278 0.937 0.824
O 0.833 0.630 0.455
O 0.564 0.287 0.450
O 0.923 0.549 0.753
O 0.045 0.287 0.200
O 0.756 0.988 0.211
O 0.028 0.303 0.506
O 0.189 0.969 0.125
O 0.860 0.633 0.121
O 0.175 0.972 0.462
O 0.475 0.625 0.828
O 0.124 0.301 0.846
O 0.428 0.668 0.154
Mn has 4 to 6 O at 1.85–2.25 Å; Cu has 4 to 6 O at 1.88–2.32 Å (uncounted ones from 2.29); Sn has 6 O at 1.99–2.17 Å.
Volume 10.96 Å³/atom. Energy +35.3 meV/atom.
By those neighbours, the Mn polyhedra share corners, edges and faces with one another and form chains; the Cu polyhedra share corners and edges with one another and form chains; the Sn polyhedra share corners and edges with one another and form sheets. All the bonds between cations and anions together form a three-dimensional network.

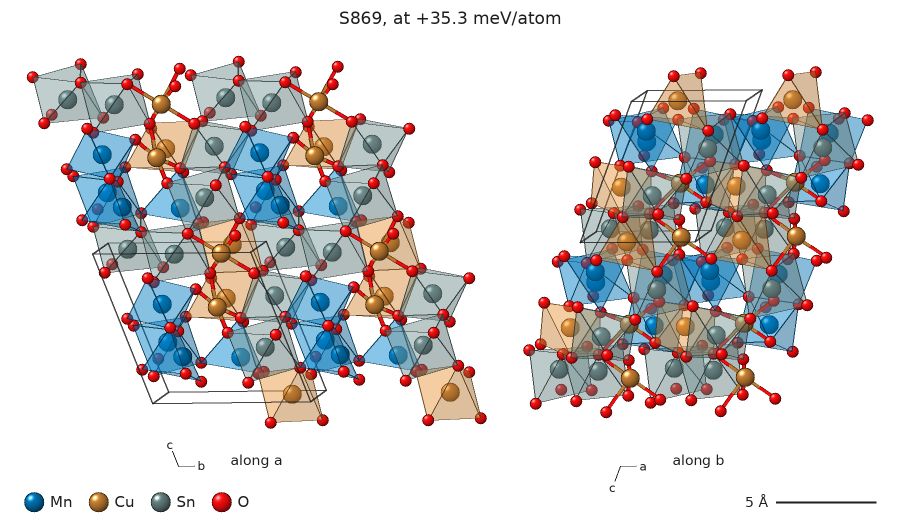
S869, at +35.3 meV/atom, seen along a (left) and along b (right), with its conventional cell outlined. Polyhedra are drawn round Mn, Cu and Sn where four to nine neighbours enclose it.

S957, with 30 atoms in the cell that was calculated:
P1; a 5.616, b 8.242, c 8.346, α 110.8, β 103.0, γ 107.4
Mn 0.012 0.709 0.194
Mn 0.041 0.021 0.885
Mn 0.004 0.372 0.851
Mn 0.007 0.038 0.525
Cu 0.533 0.706 0.371
Cu 0.523 0.366 0.031
Cu 0.032 0.691 0.557
Cu 0.524 0.029 0.713
Sn 0.522 0.192 0.379
Sn 0.518 0.858 0.036
Sn 0.528 0.532 0.702
Sn 0.052 0.355 0.236
O 0.302 0.576 0.494
O 0.759 0.478 0.556
O 0.741 0.143 0.576
O 0.218 0.892 0.494
O 0.268 0.244 0.509
O 0.826 0.854 0.593
O 0.315 0.247 0.174
O 0.761 0.145 0.234
O 0.747 0.812 0.234
O 0.222 0.559 0.153
O 0.283 0.910 0.184
O 0.823 0.511 0.246
O 0.316 0.931 0.853
O 0.762 0.818 0.891
O 0.744 0.474 0.897
O 0.212 0.221 0.821
O 0.284 0.575 0.844
O 0.843 0.183 0.935
Mn has 5 or 6 O at 1.90–2.25 Å (uncounted ones from 2.31); Cu has 4 or 6 O at 1.84–2.33 Å; Sn has 6 O at 1.98–2.20 Å.
Volume 10.66 Å³/atom. Energy +36.9 meV/atom.
By those neighbours, the Mn polyhedra share corners and edges with one another and form chains; the Cu polyhedra share corners and edges with one another and form chains; the Sn polyhedra share corners and edges with one another and form sheets. All the bonds between cations and anions together form a three-dimensional network.

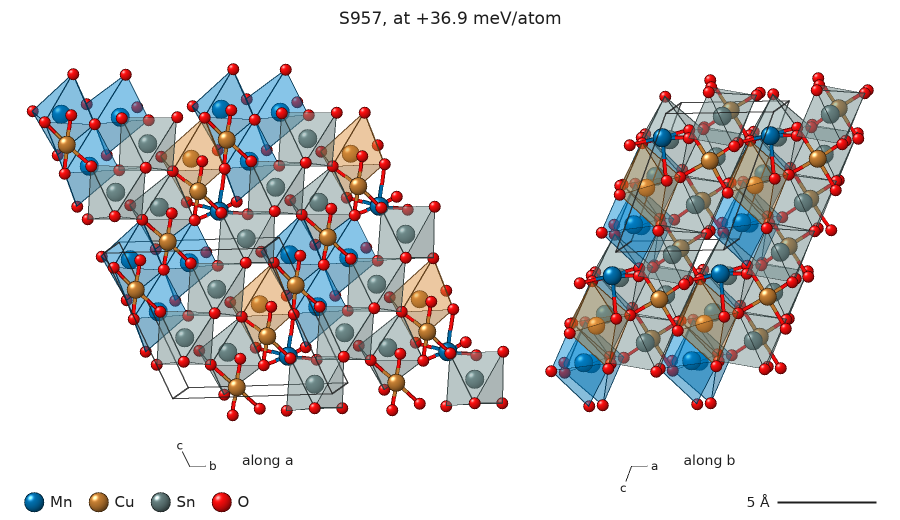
S957, at +36.9 meV/atom, seen along a (left) and along b (right), with its conventional cell outlined. Polyhedra are drawn round Mn, Cu and Sn where four to nine neighbours enclose it.

S977, with 30 atoms in the cell that was calculated:
P1; a 5.362, b 7.933, c 8.871, α 115.7, β 102.8, γ 95.9
Mn 0.320 0.329 0.665
Mn 0.924 0.540 0.675
Mn 0.671 0.678 0.350
Mn 0.256 0.876 0.328
Cu 0.567 0.243 0.999
Cu 0.911 0.055 0.660
Cu 0.239 0.403 0.339
Cu 0.035 0.471 0.015
Sn 0.604 0.700 0.004
Sn 0.323 0.846 0.672
Sn 0.645 0.194 0.334
Sn 0.980 0.024 0.998
O 0.579 0.883 0.896
O 0.342 0.201 0.134
O 0.025 0.816 0.780
O 0.303 0.131 0.771
O 0.542 0.903 0.227
O 0.881 0.237 0.202
O 0.930 0.264 0.562
O 0.674 0.493 0.784
O 0.359 0.155 0.448
O 0.630 0.478 0.443
O 0.855 0.194 0.887
O 0.244 0.515 0.874
O 0.289 0.617 0.240
O 0.024 0.845 0.463
O 0.731 0.543 0.129
O 0.985 0.849 0.107
O 0.198 0.558 0.568
O 0.576 0.871 0.542
Mn has 5 or 6 O at 1.89–2.27 Å (uncounted ones from 2.28); Cu has 4 or 5 O at 1.91–2.24 Å; Sn has 6 O at 2.00–2.16 Å.
Volume 10.76 Å³/atom. Energy +37.2 meV/atom.
By those neighbours, the Mn polyhedra share corners and edges with one another and form sheets; the Cu polyhedra share corners and edges with one another and form chains; the Sn polyhedra share corners and edges with one another and form chains. All the bonds between cations and anions together form a three-dimensional network.

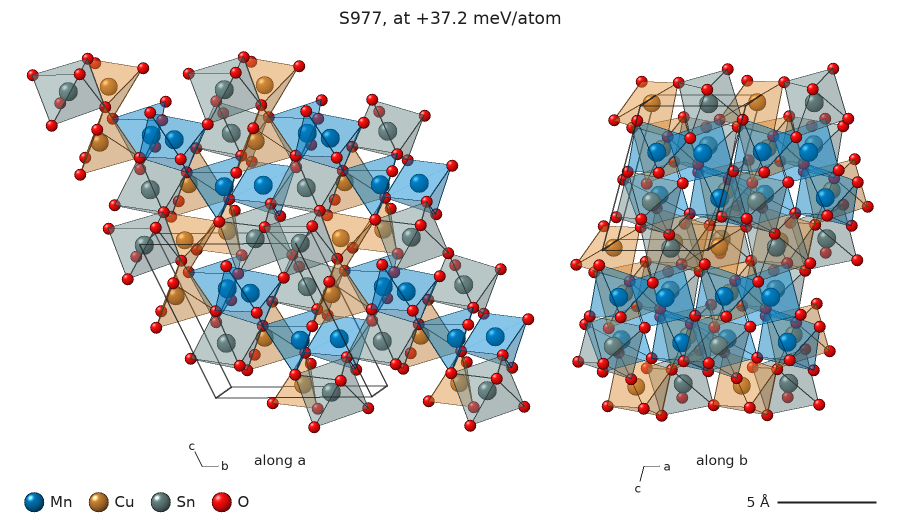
S977, at +37.2 meV/atom, seen along a (left) and along b (right), with its conventional cell outlined. Polyhedra are drawn round Mn, Cu and Sn.

The lowest state's formation energy from the elements is -1.620 eV per atom. It lies at +29.6 meV/atom against the lowest mixture of the competing phases that were tried. At 0 K in this potential, Mn2Cu2Sn2O9 is unstable against decomposition into Mn2O3, SnO2 and CuO. In this potential, at 100, 200, 300, 450, 600, 750 and 900 K Mn2Cu2Sn2O9 is unstable, and would split into CuO, Mn2O3 and SnO2.
